# Thermal conductivity of the lattice: Na13Li5Cu4Ag2Cl24, polymorph F3

The DFT runs are in VASP (r²SCAN+rVV10).

The nominal charges in Na13Li5Cu4Ag2Cl24 are Na +1, Li +1, Cu +1, Ag +1 and Cl -1.

The phonons here are calculated in the learned interatomic potential that was used for the structure search.

Phonons carry heat in two ways. Each mode travels as a particle until it is scattered, which gives κ = Σ c·v·v·τ/V from its heat capacity c, group velocity v and lifetime τ. Where branches lie closer together than their widths, heat also passes between them like a wave. That second part, the coherence, comes from the terms of the Green–Kubo formula that join two different branches at one wave vector, each weighted by a Lorentzian of their difference in frequency with the sum of their widths. It is negligible in simple crystals, but its share grows with temperature, and it can dominate in large or soft cells. Both need the modes' widths, and so the cubic part of the energy.

Polymorph F3 is an ensemble of orderings, and the values are those of ordering F3-3 (P1, 48 atoms) alone. It stands for 95% of the weight at 300 K, which is its own and that of any other orderings that weren't calculated and are assigned to it. It is periodic, so disorder among the sites isn't included.

## Polymorph F3

The structure (48 atoms in the primitive cell) is at rest in the potential, and its harmonic constants come from a supercell of 2064 atoms.

### How anharmonic it is

Six supercells were drawn at each temperature from the harmonic phonons' own distribution of displacements, with zero-point motion and without modes under 0.3 THz. The measure is the rms of the force that the harmonic constants miss, over the rms of the whole force. The test's supercell is smaller than the phonons', and has harmonic constants of its own. Perturbation theory is taken here to be rough where that passes 0.4.

| T (K) | All atoms | Li | Na | Cl | Cu | Ag |
| --- | --- | --- | --- | --- | --- | --- |
| 100 | 0.344 | 0.460 | 0.247 | 0.341 | 0.398 | 0.332 |
| 300 | 0.768 | 0.649 | 0.392 | 0.757 | 0.925 | 0.541 |
| 600 | 0.998 | 0.810 | 0.542 | 0.998 | 0.999 | 0.755 |

### Third-order force constants

Each atom of the primitive cell was moved by ±0.03 Å along each axis, together with each atom within 5.86 Å of it, in a supercell of 96 atoms. That took 61,200 supercells. From the force F on a third atom, Φ = −[F(+,+) − F(+,−) − F(−,+) + F(−,−)]/(4h²), where h is the step. The constants were kept for the 30,216 ordered sets of three atoms, the first in the primitive cell, that all lie within that range of one another. They should not depend on the order of the three, and averaging over the orders changed them by 2.24%. They should also sum to zero over any one atom, since moving the whole crystal costs nothing. The cut-off breaks that rule slightly, and restoring it changed them by 1.31%.

### Widths

A mode decays into two others, or merges with one, at a rate given by the golden rule, and its width is that rate over 2π. The sum runs over a mesh of 80 wave vectors, of which 42 are distinct, with tetrahedra for the conservation of energy. Natural isotopes add a width that doesn't depend on temperature. Widths here are full widths in THz, and a lifetime is τ = 1/(2π × width). These are the optical modes at Γ. The rule fails for a mode that is wider than its frequency, and overstates the isotopes' width in a flat branch. No separate long-range electric term is added to the phonons, so the splitting of longitudinal from transverse optical modes is missing at Γ and rough near it.

| Mode | THz | Width at 100 K | 300 K | 600 K | From isotopes | Lifetime at 300 K (ps) |
| --- | --- | --- | --- | --- | --- | --- |
| 4 | 0.57 | 0.3187 | overdamped | overdamped | 0.0007 | overdamped |
| 5 | 0.98 | 0.3703 | overdamped | overdamped | 0.0003 | overdamped |
| 6 | 1.09 | 0.1064 | 0.3498 | 0.7069 | 0.0017 | 0.453 |
| 7 | 1.19 | 0.0862 | 0.2853 | 0.5769 | 0.0003 | 0.557 |
| 8 | 1.31 | 0.0946 | 0.3224 | 0.6539 | 0.0007 | 0.493 |
| 9 | 1.35 | 0.0909 | 0.3180 | 0.6468 | 0.0010 | 0.499 |
| 10 | 1.38 | 0.0754 | 0.2531 | 0.5124 | 0.0008 | 0.627 |
| 11 | 1.44 | 0.0966 | 0.3163 | 0.6386 | 0.0013 | 0.501 |
| 12 | 1.47 | 0.0648 | 0.2203 | 0.4466 | 0.0006 | 0.720 |
| 13 | 1.51 | 0.4330 | 1.3309 | overdamped | 0.0006 | 0.120 |
| 14 | 1.62 | 0.0491 | 0.1796 | 0.3673 | 0.0006 | 0.883 |
| 15 | 1.66 | 0.1063 | 0.3457 | 0.6975 | 0.0007 | 0.459 |
| 16 | 1.74 | 0.1040 | 0.3278 | 0.6594 | 0.0003 | 0.485 |
| 17 | 1.83 | 0.0366 | 0.1280 | 0.2604 | 0.0003 | 1.24 |
| 18 | 1.90 | 0.0870 | 0.3050 | 0.6207 | 0.0008 | 0.520 |
| 19 | 1.93 | 0.0464 | 0.1554 | 0.3146 | 0.0009 | 1.02 |
| 20 | 2.00 | 0.0851 | 0.2848 | 0.5769 | 0.0007 | 0.557 |
| 21 | 2.09 | 0.1170 | 0.4134 | 0.8422 | 0.0010 | 0.384 |
| 22 | 2.16 | 0.1022 | 0.3581 | 0.7284 | 0.0036 | 0.440 |
| 23 | 2.22 | 0.1270 | 0.4290 | 0.8698 | 0.0011 | 0.370 |
| 24 | 2.29 | 0.1298 | 0.4455 | 0.9047 | 0.0017 | 0.356 |
| 25 | 2.37 | 0.1248 | 0.4107 | 0.8306 | 0.0014 | 0.386 |
| 26 | 2.43 | 0.0820 | 0.2822 | 0.5735 | 0.0007 | 0.562 |
| 27 | 2.60 | 0.0835 | 0.2862 | 0.5815 | 0.0011 | 0.554 |
| 28 | 2.61 | 0.2149 | 0.7341 | 1.4912 | 0.0013 | 0.216 |
| 29 | 2.63 | 0.1293 | 0.4387 | 0.8904 | 0.0017 | 0.361 |
| 30 | 2.70 | 0.1958 | 0.6424 | 1.2980 | 0.0010 | 0.247 |
| 31 | 2.74 | 0.1398 | 0.4437 | 0.8938 | 0.0011 | 0.358 |
| 32 | 2.81 | 0.0856 | 0.2910 | 0.5905 | 0.0013 | 0.544 |
| 33 | 2.85 | 0.2016 | 0.6389 | 1.2866 | 0.0014 | 0.249 |
| 34 | 2.88 | 0.1768 | 0.5993 | 1.2167 | 0.0019 | 0.265 |
| 35 | 2.90 | 0.1817 | 0.6011 | 1.2164 | 0.0014 | 0.264 |
| 36 | 2.97 | 0.1148 | 0.3759 | 0.7595 | 0.0017 | 0.421 |
| 37 | 3.01 | 0.1403 | 0.4509 | 0.9094 | 0.0020 | 0.351 |
| 38 | 3.03 | 0.1144 | 0.3822 | 0.7741 | 0.0007 | 0.416 |
| 39 | 3.07 | 0.1183 | 0.3828 | 0.7727 | 0.0017 | 0.414 |
| 40 | 3.17 | 0.0732 | 0.2468 | 0.5006 | 0.0016 | 0.641 |
| 41 | 3.20 | 0.1163 | 0.3799 | 0.7676 | 0.0020 | 0.417 |
| 42 | 3.22 | 0.0913 | 0.3056 | 0.6193 | 0.0017 | 0.518 |
| 43 | 3.26 | 0.1151 | 0.3779 | 0.7640 | 0.0013 | 0.420 |
| 44 | 3.30 | 0.0905 | 0.3012 | 0.6099 | 0.0017 | 0.525 |
| 45 | 3.37 | 0.1098 | 0.3580 | 0.7237 | 0.0029 | 0.441 |
| 46 | 3.41 | 0.0880 | 0.2925 | 0.5921 | 0.0026 | 0.539 |
| 47 | 3.46 | 0.1498 | 0.4964 | 1.0048 | 0.0022 | 0.319 |
| 48 | 3.49 | 0.1713 | 0.5678 | 1.1491 | 0.0026 | 0.279 |
| 49 | 3.62 | 0.0836 | 0.2747 | 0.5554 | 0.0024 | 0.574 |
| 50 | 3.64 | 0.1294 | 0.4300 | 0.8705 | 0.0018 | 0.369 |
| 51 | 3.70 | 0.1245 | 0.4056 | 0.8197 | 0.0024 | 0.390 |
| 52 | 3.72 | 0.1356 | 0.4441 | 0.8977 | 0.0019 | 0.357 |
| 53 | 3.76 | 0.1177 | 0.3859 | 0.7805 | 0.0032 | 0.409 |
| 54 | 3.81 | 0.1293 | 0.4118 | 0.8298 | 0.0026 | 0.384 |
| 55 | 3.81 | 0.1177 | 0.3844 | 0.7770 | 0.0014 | 0.413 |
| 56 | 3.86 | 0.1673 | 0.5507 | 1.1140 | 0.0017 | 0.288 |
| 57 | 3.88 | 0.1890 | 0.6134 | 1.2390 | 0.0030 | 0.258 |
| 58 | 3.93 | 0.1308 | 0.4186 | 0.8441 | 0.0037 | 0.377 |
| 59 | 3.96 | 0.1226 | 0.3957 | 0.7988 | 0.0031 | 0.399 |
| 60 | 4.01 | 0.1554 | 0.5093 | 1.0296 | 0.0036 | 0.310 |
| 61 | 4.02 | 0.1519 | 0.4803 | 0.9673 | 0.0008 | 0.331 |
| 62 | 4.06 | 0.1576 | 0.5047 | 1.0177 | 0.0027 | 0.314 |
| 63 | 4.11 | 0.2277 | 0.7059 | 1.4185 | 0.0020 | 0.225 |
| 64 | 4.14 | 0.1453 | 0.4683 | 0.9451 | 0.0028 | 0.338 |
| 65 | 4.21 | 0.1459 | 0.4624 | 0.9312 | 0.0023 | 0.343 |
| 66 | 4.23 | 0.1718 | 0.5325 | 1.0703 | 0.0041 | 0.297 |
| 67 | 4.28 | 0.1437 | 0.4528 | 0.9116 | 0.0018 | 0.350 |
| 68 | 4.32 | 0.1210 | 0.3809 | 0.7667 | 0.0026 | 0.415 |
| 69 | 4.34 | 0.1039 | 0.3324 | 0.6705 | 0.0024 | 0.475 |
| 70 | 4.38 | 0.1836 | 0.5723 | 1.1510 | 0.0033 | 0.277 |
| 71 | 4.46 | 0.1221 | 0.3824 | 0.7695 | 0.0034 | 0.413 |
| 72 | 4.50 | 0.1590 | 0.4883 | 0.9802 | 0.0034 | 0.324 |
| 73 | 4.52 | 0.1722 | 0.5366 | 1.0788 | 0.0021 | 0.295 |
| 74 | 4.54 | 0.1431 | 0.4328 | 0.8674 | 0.0027 | 0.365 |
| 75 | 4.56 | 0.1354 | 0.4194 | 0.8429 | 0.0028 | 0.377 |
| 76 | 4.62 | 0.1425 | 0.4518 | 0.9107 | 0.0023 | 0.350 |
| 77 | 4.69 | 0.2082 | 0.6473 | 1.3019 | 0.0053 | 0.244 |
| 78 | 4.75 | 0.1628 | 0.5006 | 1.0053 | 0.0045 | 0.315 |
| 79 | 4.78 | 0.1462 | 0.4470 | 0.8972 | 0.0037 | 0.353 |
| 80 | 4.81 | 0.2036 | 0.6169 | 1.2369 | 0.0029 | 0.257 |
| 81 | 4.82 | 0.1949 | 0.5947 | 1.1932 | 0.0031 | 0.266 |
| 82 | 4.88 | 0.2296 | 0.7045 | 1.4143 | 0.0046 | 0.224 |
| 83 | 4.94 | 0.2440 | 0.7533 | 1.5139 | 0.0040 | 0.210 |
| 84 | 4.96 | 0.2711 | 0.8364 | 1.6800 | 0.0082 | 0.188 |
| 85 | 4.99 | 0.2850 | 0.8608 | 1.7248 | 0.0034 | 0.184 |
| 86 | 5.07 | 0.2512 | 0.7714 | 1.5488 | 0.0025 | 0.206 |
| 87 | 5.08 | 0.1843 | 0.5581 | 1.1187 | 0.0030 | 0.284 |
| 88 | 5.12 | 0.1601 | 0.4861 | 0.9749 | 0.0065 | 0.323 |
| 89 | 5.20 | 0.2282 | 0.6935 | 1.3910 | 0.0094 | 0.226 |
| 90 | 5.23 | 0.1885 | 0.5797 | 1.1644 | 0.0017 | 0.274 |
| 91 | 5.24 | 0.2320 | 0.6981 | 1.3984 | 0.0091 | 0.225 |
| 92 | 5.29 | 0.1787 | 0.5404 | 1.0832 | 0.0043 | 0.292 |
| 93 | 5.35 | 0.2370 | 0.7093 | 1.4203 | 0.0033 | 0.223 |
| 94 | 5.38 | 0.1682 | 0.4985 | 0.9972 | 0.0060 | 0.315 |
| 95 | 5.43 | 0.1999 | 0.6070 | 1.2176 | 0.0056 | 0.260 |
| 96 | 5.49 | 0.2288 | 0.6854 | 1.3729 | 0.0109 | 0.229 |
| 97 | 5.52 | 0.2497 | 0.7486 | 1.4995 | 0.0157 | 0.208 |
| 98 | 5.55 | 0.1438 | 0.4277 | 0.8558 | 0.0025 | 0.370 |
| 99 | 5.60 | 0.2446 | 0.7434 | 1.4912 | 0.0174 | 0.209 |
| 100 | 5.65 | 0.1733 | 0.5098 | 1.0190 | 0.0080 | 0.307 |
| 101 | 5.72 | 0.2511 | 0.7566 | 1.5163 | 0.0122 | 0.207 |
| 102 | 5.74 | 0.2013 | 0.5965 | 1.1933 | 0.0007 | 0.266 |
| 103 | 5.77 | 0.2532 | 0.7512 | 1.5026 | 0.0088 | 0.209 |
| 104 | 5.80 | 0.1435 | 0.4250 | 0.8502 | 0.0077 | 0.368 |
| 105 | 5.87 | 0.1518 | 0.4398 | 0.8774 | 0.0022 | 0.360 |
| 106 | 5.89 | 0.2144 | 0.6211 | 1.2393 | 0.0063 | 0.254 |
| 107 | 5.90 | 0.2432 | 0.7191 | 1.4379 | 0.0044 | 0.220 |
| 108 | 5.99 | 0.2627 | 0.7604 | 1.5167 | 0.0054 | 0.208 |
| 109 | 6.07 | 0.2258 | 0.6631 | 1.3254 | 0.0044 | 0.238 |
| 110 | 6.09 | 0.2403 | 0.6930 | 1.3820 | 0.0096 | 0.226 |
| 111 | 6.13 | 0.1739 | 0.4951 | 0.9857 | 0.0046 | 0.319 |
| 112 | 6.15 | 0.2460 | 0.6975 | 1.3885 | 0.0109 | 0.225 |
| 113 | 6.24 | 0.2932 | 0.8335 | 1.6596 | 0.0248 | 0.185 |
| 114 | 6.26 | 0.2381 | 0.6669 | 1.3250 | 0.0098 | 0.235 |
| 115 | 6.31 | 0.2537 | 0.7095 | 1.4099 | 0.0112 | 0.221 |
| 116 | 6.36 | 0.2914 | 0.8268 | 1.6452 | 0.0063 | 0.191 |
| 117 | 6.41 | 0.2987 | 0.8620 | 1.7196 | 0.0153 | 0.181 |
| 118 | 6.48 | 0.1365 | 0.3792 | 0.7529 | 0.0091 | 0.410 |
| 119 | 6.53 | 0.2021 | 0.5619 | 1.1158 | 0.0049 | 0.281 |
| 120 | 6.53 | 0.2890 | 0.8251 | 1.6436 | 0.0098 | 0.191 |
| 121 | 6.61 | 0.1307 | 0.3643 | 0.7235 | 0.0082 | 0.427 |
| 122 | 6.66 | 0.2852 | 0.8032 | 1.5975 | 0.0034 | 0.197 |
| 123 | 6.69 | 0.2753 | 0.7767 | 1.5454 | 0.0114 | 0.202 |
| 124 | 6.73 | 0.2325 | 0.6478 | 1.2865 | 0.0223 | 0.238 |
| 125 | 6.81 | 0.3168 | 0.8655 | 1.7151 | 0.0053 | 0.183 |
| 126 | 6.88 | 0.4596 | 1.2797 | 2.5411 | 0.0402 | 0.121 |
| 127 | 6.92 | 0.2534 | 0.7017 | 1.3928 | 0.0029 | 0.226 |
| 128 | 7.04 | 0.2936 | 0.8109 | 1.6093 | 0.0053 | 0.195 |
| 129 | 7.09 | 0.2901 | 0.7990 | 1.5849 | 0.0147 | 0.196 |
| 130 | 7.13 | 0.3698 | 1.0290 | 2.0438 | 0.0189 | 0.152 |
| 131 | 7.32 | 0.4171 | 1.1855 | 2.3599 | 0.0009 | 0.134 |
| 132 | 7.36 | 0.3456 | 0.9291 | 1.8378 | 0.0012 | 0.171 |
| 133 | 7.80 | 1.0197 | 2.9619 | 5.9075 | 0.0433 | 0.0530 |
| 134 | 8.10 | 0.3818 | 1.0240 | 2.0248 | 0.0114 | 0.154 |
| 135 | 8.12 | 0.4379 | 1.1535 | 2.2754 | 0.0032 | 0.138 |
| 136 | 8.33 | 0.6018 | 1.5578 | 3.0656 | 0.0359 | 0.0999 |
| 137 | 8.44 | 0.7340 | 2.0077 | 3.9750 | 0.0220 | 0.0784 |
| 138 | 8.64 | 0.5785 | 1.5458 | 3.0558 | 0.0358 | 0.101 |
| 139 | 8.71 | 0.5483 | 1.4571 | 2.8749 | 0.0709 | 0.104 |
| 140 | 8.95 | 0.3218 | 0.8027 | 1.5727 | 0.0219 | 0.193 |
| 141 | 9.18 | 0.4129 | 1.0433 | 2.0469 | 0.3474 | 0.114 |
| 142 | 9.28 | 0.4818 | 1.2280 | 2.4123 | 0.1098 | 0.119 |
| 143 | 9.39 | 0.3411 | 0.8474 | 1.6581 | 0.0168 | 0.184 |
| 144 | 10.09 | 0.9338 | 2.4284 | 4.7747 | 0.0000 | 0.0655 |

Over the whole mesh at 300 K, with the branches numbered by frequency and the means weighted by heat capacity:

| Branch | Mean THz | Heat capacity (kJ/(m³ K)) | Mean speed (km/s) | Mean width (THz) | Particle conductivity (mW/(m K)) |
| --- | --- | --- | --- | --- | --- |
| 1 | 0.56 | 13.9 | 0.368 | overdamped | 0.5 |
| 2 | 0.84 | 13.9 | 0.691 | 0.7197 | 13.6 |
| 3 | 0.94 | 13.9 | 0.858 | 0.2702 | 4.1 |
| 4 | 1.02 | 14.1 | 0.531 | 0.6340 | 1.0 |
| 5 | 1.10 | 14.1 | 0.380 | 0.5908 | 0.4 |
| 6 | 1.19 | 14.1 | 0.388 | 0.2812 | 0.6 |
| 7 | 1.26 | 14.0 | 0.335 | 0.2220 | 0.6 |
| 8 | 1.31 | 14.0 | 0.205 | 0.2306 | 0.2 |
| 9 | 1.36 | 14.0 | 0.149 | 0.2620 | 0.1 |
| 10 | 1.40 | 14.0 | 0.166 | 0.2903 | 0.1 |
| 11 | 1.43 | 14.0 | 0.203 | 0.4540 | 0.1 |
| 12 | 1.48 | 14.0 | 0.182 | 1.1268 | 0.0 |
| 13 | 1.53 | 14.0 | 0.217 | 0.6481 | 0.2 |
| 14 | 1.60 | 14.0 | 0.248 | 0.4409 | 0.2 |
| 15 | 1.65 | 14.0 | 0.243 | 0.3189 | 0.2 |
| 16 | 1.71 | 14.0 | 0.250 | 0.2490 | 0.3 |
| 17 | 1.78 | 14.0 | 0.276 | 0.2300 | 0.3 |
| 18 | 1.86 | 14.0 | 0.250 | 0.3189 | 0.2 |
| 19 | 1.92 | 14.0 | 0.263 | 0.3270 | 0.2 |
| 20 | 2.00 | 14.0 | 0.342 | 0.3402 | 0.3 |
| 21 | 2.10 | 14.0 | 0.266 | 0.4048 | 0.2 |
| 22 | 2.15 | 14.0 | 0.235 | 0.4096 | 0.1 |
| 23 | 2.20 | 14.0 | 0.264 | 0.4218 | 0.2 |
| 24 | 2.28 | 13.9 | 0.359 | 0.3822 | 0.4 |
| 25 | 2.35 | 13.9 | 0.333 | 0.3668 | 0.3 |
| 26 | 2.41 | 13.9 | 0.433 | 0.3536 | 0.5 |
| 27 | 2.48 | 13.9 | 0.376 | 0.3884 | 0.4 |
| 28 | 2.53 | 13.9 | 0.365 | 0.3749 | 0.3 |
| 29 | 2.59 | 13.9 | 0.350 | 0.3608 | 0.3 |
| 30 | 2.64 | 13.9 | 0.356 | 0.3867 | 0.3 |
| 31 | 2.69 | 13.9 | 0.331 | 0.3994 | 0.3 |
| 32 | 2.74 | 13.9 | 0.330 | 0.4617 | 0.2 |
| 33 | 2.80 | 13.9 | 0.328 | 0.4698 | 0.2 |
| 34 | 2.85 | 13.9 | 0.313 | 0.4644 | 0.2 |
| 35 | 2.90 | 13.8 | 0.353 | 0.4164 | 0.3 |
| 36 | 2.96 | 13.8 | 0.359 | 0.4448 | 0.3 |
| 37 | 3.01 | 13.8 | 0.351 | 0.4404 | 0.3 |
| 38 | 3.06 | 13.8 | 0.373 | 0.4270 | 0.3 |
| 39 | 3.11 | 13.8 | 0.302 | 0.4094 | 0.2 |
| 40 | 3.16 | 13.8 | 0.394 | 0.3869 | 0.3 |
| 41 | 3.21 | 13.8 | 0.415 | 0.4027 | 0.4 |
| 42 | 3.25 | 13.8 | 0.328 | 0.3956 | 0.3 |
| 43 | 3.30 | 13.8 | 0.352 | 0.4014 | 0.3 |
| 44 | 3.34 | 13.8 | 0.337 | 0.4062 | 0.3 |
| 45 | 3.38 | 13.8 | 0.395 | 0.4026 | 0.4 |
| 46 | 3.43 | 13.7 | 0.323 | 0.4140 | 0.2 |
| 47 | 3.47 | 13.7 | 0.415 | 0.4179 | 0.4 |
| 48 | 3.51 | 13.7 | 0.347 | 0.4143 | 0.3 |
| 49 | 3.55 | 13.7 | 0.299 | 0.4224 | 0.2 |
| 50 | 3.60 | 13.7 | 0.334 | 0.4248 | 0.3 |
| 51 | 3.64 | 13.7 | 0.325 | 0.4192 | 0.2 |
| 52 | 3.68 | 13.7 | 0.329 | 0.4114 | 0.3 |
| 53 | 3.72 | 13.7 | 0.311 | 0.4413 | 0.2 |
| 54 | 3.76 | 13.7 | 0.328 | 0.4395 | 0.2 |
| 55 | 3.80 | 13.7 | 0.346 | 0.4175 | 0.3 |
| 56 | 3.84 | 13.7 | 0.333 | 0.4227 | 0.3 |
| 57 | 3.88 | 13.7 | 0.293 | 0.4453 | 0.2 |
| 58 | 3.92 | 13.6 | 0.315 | 0.4669 | 0.2 |
| 59 | 3.97 | 13.6 | 0.327 | 0.4693 | 0.2 |
| 60 | 4.01 | 13.6 | 0.344 | 0.4828 | 0.2 |
| 61 | 4.05 | 13.6 | 0.310 | 0.5003 | 0.2 |
| 62 | 4.09 | 13.6 | 0.314 | 0.5174 | 0.2 |
| 63 | 4.14 | 13.6 | 0.338 | 0.5510 | 0.2 |
| 64 | 4.18 | 13.6 | 0.317 | 0.5175 | 0.2 |
| 65 | 4.22 | 13.6 | 0.269 | 0.5469 | 0.1 |
| 66 | 4.26 | 13.6 | 0.373 | 0.5438 | 0.3 |
| 67 | 4.30 | 13.6 | 0.334 | 0.5116 | 0.2 |
| 68 | 4.35 | 13.5 | 0.305 | 0.5247 | 0.2 |
| 69 | 4.39 | 13.5 | 0.299 | 0.5203 | 0.2 |
| 70 | 4.43 | 13.5 | 0.353 | 0.5232 | 0.2 |
| 71 | 4.47 | 13.5 | 0.296 | 0.5009 | 0.2 |
| 72 | 4.51 | 13.5 | 0.327 | 0.5367 | 0.2 |
| 73 | 4.55 | 13.5 | 0.300 | 0.5261 | 0.2 |
| 74 | 4.59 | 13.5 | 0.301 | 0.5377 | 0.2 |
| 75 | 4.63 | 13.5 | 0.322 | 0.5204 | 0.2 |
| 76 | 4.67 | 13.5 | 0.315 | 0.5494 | 0.2 |
| 77 | 4.71 | 13.4 | 0.314 | 0.5717 | 0.2 |
| 78 | 4.75 | 13.4 | 0.284 | 0.5619 | 0.1 |
| 79 | 4.79 | 13.4 | 0.305 | 0.5851 | 0.2 |
| 80 | 4.84 | 13.4 | 0.287 | 0.5670 | 0.1 |
| 81 | 4.88 | 13.4 | 0.299 | 0.5848 | 0.1 |
| 82 | 4.92 | 13.4 | 0.284 | 0.6146 | 0.1 |
| 83 | 4.96 | 13.4 | 0.295 | 0.6052 | 0.1 |
| 84 | 5.00 | 13.4 | 0.236 | 0.6272 | 0.1 |
| 85 | 5.05 | 13.4 | 0.304 | 0.6203 | 0.1 |
| 86 | 5.09 | 13.3 | 0.328 | 0.6335 | 0.2 |
| 87 | 5.13 | 13.3 | 0.276 | 0.6130 | 0.1 |
| 88 | 5.17 | 13.3 | 0.252 | 0.6199 | 0.1 |
| 89 | 5.21 | 13.3 | 0.263 | 0.6430 | 0.1 |
| 90 | 5.25 | 13.3 | 0.237 | 0.6268 | 0.1 |
| 91 | 5.29 | 13.3 | 0.297 | 0.6248 | 0.1 |
| 92 | 5.33 | 13.3 | 0.275 | 0.6277 | 0.1 |
| 93 | 5.38 | 13.3 | 0.253 | 0.5996 | 0.1 |
| 94 | 5.42 | 13.2 | 0.295 | 0.5959 | 0.1 |
| 95 | 5.46 | 13.2 | 0.227 | 0.5629 | 0.1 |
| 96 | 5.49 | 13.2 | 0.246 | 0.6237 | 0.1 |
| 97 | 5.53 | 13.2 | 0.252 | 0.5955 | 0.1 |
| 98 | 5.56 | 13.2 | 0.217 | 0.6462 | 0.1 |
| 99 | 5.61 | 13.2 | 0.220 | 0.6561 | 0.1 |
| 100 | 5.64 | 13.2 | 0.272 | 0.6676 | 0.1 |
| 101 | 5.68 | 13.2 | 0.259 | 0.6603 | 0.1 |
| 102 | 5.72 | 13.2 | 0.230 | 0.6333 | 0.1 |
| 103 | 5.77 | 13.1 | 0.209 | 0.6399 | 0.1 |
| 104 | 5.80 | 13.1 | 0.207 | 0.6035 | 0.1 |
| 105 | 5.84 | 13.1 | 0.232 | 0.6226 | 0.1 |
| 106 | 5.89 | 13.1 | 0.269 | 0.5988 | 0.1 |
| 107 | 5.94 | 13.1 | 0.273 | 0.5968 | 0.1 |
| 108 | 5.99 | 13.1 | 0.279 | 0.6415 | 0.1 |
| 109 | 6.04 | 13.0 | 0.232 | 0.6468 | 0.1 |
| 110 | 6.09 | 13.0 | 0.200 | 0.6833 | 0.1 |
| 111 | 6.14 | 13.0 | 0.233 | 0.7179 | 0.1 |
| 112 | 6.19 | 13.0 | 0.205 | 0.6986 | 0.1 |
| 113 | 6.24 | 13.0 | 0.218 | 0.7241 | 0.1 |
| 114 | 6.29 | 13.0 | 0.199 | 0.7068 | 0.1 |
| 115 | 6.34 | 12.9 | 0.232 | 0.7103 | 0.1 |
| 116 | 6.41 | 12.9 | 0.248 | 0.7739 | 0.1 |
| 117 | 6.46 | 12.9 | 0.233 | 0.7169 | 0.1 |
| 118 | 6.51 | 12.9 | 0.190 | 0.6033 | 0.1 |
| 119 | 6.56 | 12.9 | 0.204 | 0.6560 | 0.1 |
| 120 | 6.59 | 12.9 | 0.171 | 0.6040 | 0.0 |
| 121 | 6.63 | 12.8 | 0.172 | 0.5973 | 0.0 |
| 122 | 6.68 | 12.8 | 0.172 | 0.6501 | 0.0 |
| 123 | 6.73 | 12.8 | 0.206 | 0.6909 | 0.1 |
| 124 | 6.79 | 12.8 | 0.224 | 0.8580 | 0.1 |
| 125 | 6.87 | 12.8 | 0.242 | 0.9401 | 0.1 |
| 126 | 6.95 | 12.7 | 0.250 | 0.8870 | 0.1 |
| 127 | 7.01 | 12.7 | 0.292 | 0.8064 | 0.1 |
| 128 | 7.09 | 12.7 | 0.306 | 0.8771 | 0.1 |
| 129 | 7.16 | 12.7 | 0.277 | 0.8922 | 0.1 |
| 130 | 7.26 | 12.6 | 0.322 | 1.0833 | 0.1 |
| 131 | 7.44 | 12.5 | 0.506 | 1.2944 | 0.2 |
| 132 | 7.60 | 12.5 | 0.691 | 1.6757 | 0.4 |
| 133 | 7.86 | 12.4 | 0.513 | 2.1932 | 0.1 |
| 134 | 8.03 | 12.3 | 0.303 | 1.5534 | 0.0 |
| 135 | 8.19 | 12.2 | 0.473 | 1.6287 | 0.1 |
| 136 | 8.30 | 12.2 | 0.304 | 1.0985 | 0.1 |
| 137 | 8.46 | 12.1 | 0.466 | 1.7753 | 0.1 |
| 138 | 8.68 | 12.0 | 0.327 | 1.1633 | 0.1 |
| 139 | 8.82 | 12.0 | 0.280 | 1.6333 | 0.1 |
| 140 | 9.05 | 11.9 | 0.382 | 1.2138 | 0.1 |
| 141 | 9.18 | 11.8 | 0.343 | 1.3558 | 0.1 |
| 142 | 9.31 | 11.8 | 0.341 | 0.7781 | 0.1 |
| 143 | 9.57 | 11.6 | 0.776 | 1.6442 | 0.3 |
| 144 | 10.26 | 11.3 | 0.714 | 2.1124 | 0.2 |

The heat capacity comes to 1.92 MJ/(m³ K), and the last column to 0.0436 W/(m K). The mean mode moves at 0.31 km/s. Weighted by the particle conductivity, the median speed is 0.74 km/s, the median lifetime 0.50 ps and the median mean free path 0.32 nm.

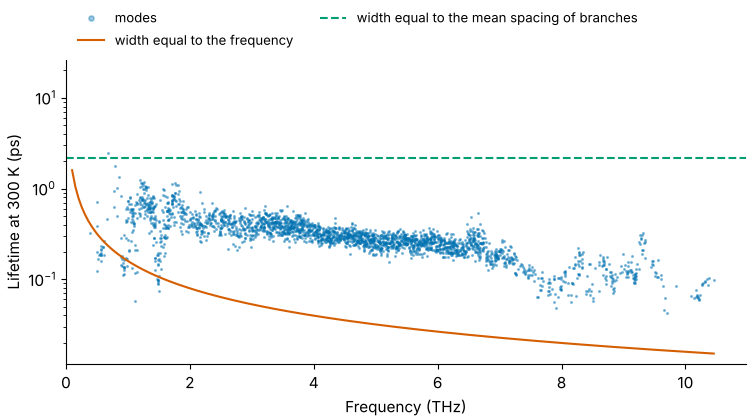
The lifetimes at 300 K of 2,500 modes of F3, picked at random from the mesh's distinct wave vectors. Modes below the dashed line overlap their neighbours, as do some above it where branches crowd. Below the solid line a mode would hardly oscillate, and 40 of those drawn lie there.

### The conductivity

Conductivities are in W/(m K). x, y and z are the Cartesian axes in which the conventional cell's unit vectors are a = (−1.000, 0.000, 0.000), b = (−0.001, 1.000, 0.000), c = (0.003, 0.146, −0.989).

| T (K) | xx | yy | zz | yz | xz | xy | Mean as particles | Mean between branches | Mean in total | Width ÷ frequency, capped at 100%, mean by heat capacity |
| --- | --- | --- | --- | --- | --- | --- | --- | --- | --- | --- |
| 50 | 0.443 | 0.373 | 0.454 | 0.035 | 0.066 | 0.010 | 0.244 | 0.180 | 0.423 | 3.2% |
| 100 | 0.562 | 0.514 | 0.533 | 0.015 | 0.019 | −0.001 | 0.124 | 0.413 | 0.536 | 5.6% |
| 150 | 0.609 | 0.566 | 0.574 | 0.012 | 0.009 | −0.004 | 0.085 | 0.498 | 0.583 | 8.3% |
| 200 | 0.616 | 0.577 | 0.581 | 0.011 | 0.005 | −0.005 | 0.064 | 0.527 | 0.591 | 10.9% |
| 300 | 0.596 | 0.565 | 0.565 | 0.011 | 0.002 | −0.006 | 0.044 | 0.532 | 0.575 | 15.7% |
| 400 | 0.567 | 0.541 | 0.541 | 0.010 | 0.000 | −0.006 | 0.033 | 0.517 | 0.550 | 20.4% |
| 500 | 0.538 | 0.517 | 0.516 | 0.010 | −0.001 | −0.006 | 0.026 | 0.497 | 0.524 | 24.9% |
| 600 | 0.512 | 0.494 | 0.494 | 0.010 | −0.002 | −0.006 | 0.022 | 0.478 | 0.500 | 29.4% |
| 750 | 0.478 | 0.463 | 0.464 | 0.010 | −0.003 | −0.007 | 0.018 | 0.451 | 0.468 | 36.0% |
| 900 | 0.448 | 0.436 | 0.437 | 0.009 | −0.003 | −0.007 | 0.015 | 0.426 | 0.440 | 42.5% |

At 300 K the principal values are 0.554, 0.575 and 0.597, and the terms between branches give 92% of the mean. From 300 to 600 K the mean goes as T to the power −0.20, where particles with a classical heat capacity would give −1. The value at 50 K hangs on few modes, and is the least sure.

With the heat capacity C, the mean conductivity gives the diffusivity κ/C, which sets how fast a change of temperature spreads, and the effusivity √(κC), which sets how much heat a surface takes up.

| T (K) | κ (W/(m K)) | C (MJ/(m³ K)) | Diffusivity (mm²/s) | Effusivity (W √s/(m² K)) |
| --- | --- | --- | --- | --- |
| 100 | 0.536 | 1.36 | 0.393 | 860 |
| 300 | 0.575 | 1.92 | 0.299 | 1050 |
| 600 | 0.500 | 2.00 | 0.250 | 1000 |

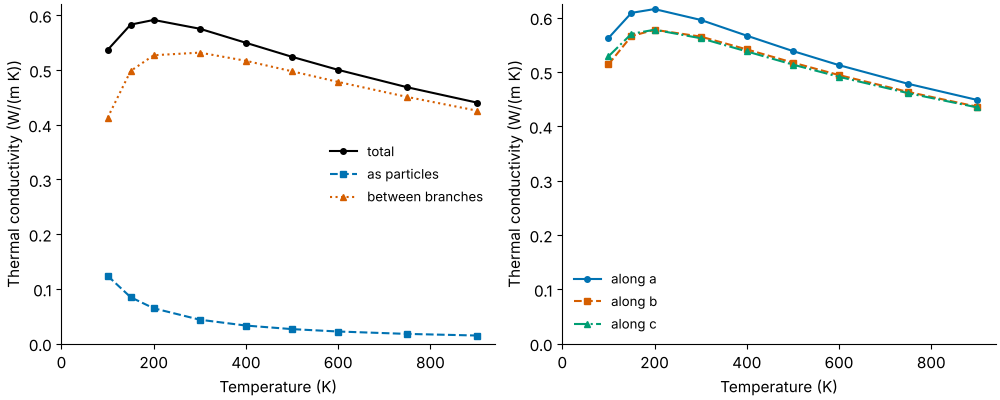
The lattice's thermal conductivity of F3, from the first run (on a mesh, with Lorentzian lines), as the mean over directions with its two parts (left), and in total along the conventional cell's axes (right).

### Which phonons carry it

| Frequency (THz) | Particle conductivity at 300 K (mW/(m K)) |
| --- | --- |
| 0.00 to 0.52 | 1.7 |
| 0.52 to 1.05 | 17.4 |
| 1.05 to 1.57 | 2.4 |
| 1.57 to 2.09 | 1.8 |
| 2.09 to 2.61 | 2.6 |
| 2.61 to 3.14 | 2.5 |
| 3.14 to 3.66 | 3.5 |
| 3.66 to 4.18 | 2.7 |
| 4.18 to 4.71 | 2.3 |
| 4.71 to 5.23 | 1.6 |
| 5.23 to 5.75 | 1.2 |
| 5.75 to 6.28 | 0.8 |
| 6.28 to 6.80 | 0.6 |
| 6.80 to 7.32 | 0.5 |
| 7.32 to 7.84 | 0.6 |
| 7.84 to 8.37 | 0.3 |
| 8.37 to 8.89 | 0.2 |
| 8.89 to 9.41 | 0.3 |
| 9.41 to 9.94 | 0.3 |
| 9.94 to 10.46 | 0.2 |

| Mean free path up to (nm) | Share of the particle conductivity |
| --- | --- |
| 0.030 | 0.3% |
| 0.060 | 3.9% |
| 0.12 | 18.5% |
| 0.24 | 42.3% |
| 0.48 | 55.6% |
| 0.96 | 60.8% |
| 1.9 | 65.9% |
| 3.9 | 74.4% |
| 7.7 | 83.1% |
| 15 | 87.7% |

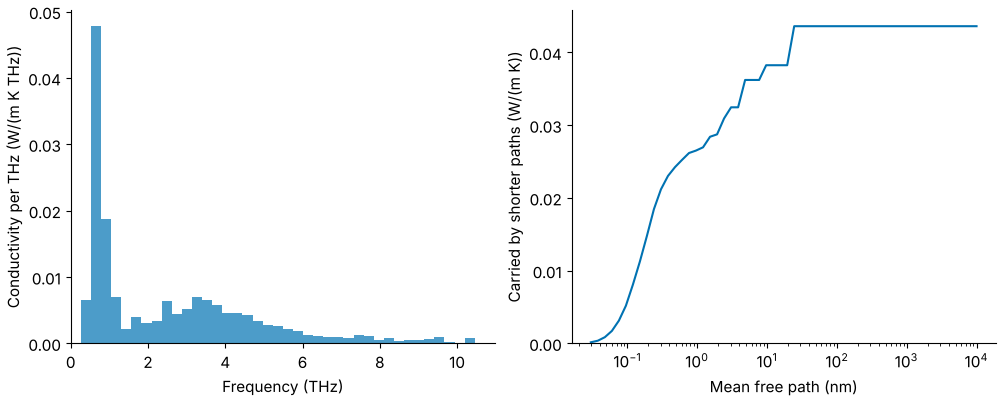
Which phonons of F3 carry the particle part of the conductivity at 300 K, by frequency (left) and accumulated over mean free path (right). Half of it comes from under 1.7 THz, and half from paths shorter than 0.32 nm.

Walls a distance L apart add a rate of about v/L to each mode. This is the mean conductivity with them, taking the terms between branches as unchanged, beside that of an isotopically pure crystal.

| T (K) | Large crystal | L = 10 nm | L = 30 nm | L = 100 nm | L = 1,000 nm | No isotopes |
| --- | --- | --- | --- | --- | --- | --- |
| 100 | 0.536 | 0.495 | 0.510 | 0.523 | 0.534 | 0.538 |
| 300 | 0.575 | 0.568 | 0.571 | 0.574 | 0.575 | 0.576 |
| 600 | 0.500 | 0.498 | 0.499 | 0.500 | 0.500 | 0.500 |

### Convergence

At 300 K, as means over directions in W/(m K):

| Run | Wave vectors | Range of the constants (Å) | As particles | Between branches | Total |
| --- | --- | --- | --- | --- | --- |
| Main | 80 | 5.86 | 0.044 | 0.532 | 0.575 |
| Coarser mesh | 36 | 5.86 | 0.039 | 0.528 | 0.567 |
| Coarser mesh and shorter range | 36 | 4.80 | 0.038 | 0.530 | 0.568 |

The bar below also uses the test against r²SCAN+rVV10 that was made for the thermal expansion, in which the potential's harmonic forces were 1.02 times DFT's, and its anharmonic ones 1.01 times.

The runs' differences give an error bar on the mean at 300 K. Where the finer mesh gives more, what a mesh misses is taken to go as its spacing. The particle part goes as the harmonic constants to the power 3.5, over the square of the cubic ones, and the coherence roughly as the root of the harmonic ones. Scaling each set to match DFT's forces gives the last two rows.

| Source | Arithmetic | Change (W/(m K)) |
| --- | --- | --- |
| Mesh, carried on to an endless one | (0.575 − 0.567)/(∛(80/36) − 1) | 0.026 |
| Range of the constants | 0.568 − 0.567 | 0.001 |
| The potential against DFT, in the particle part | 0.044 × (1.01²/1.02^3.5 − 1) | −0.002 |
| The potential against DFT, in the coherence | 0.532 × (1/√1.02 − 1) | −0.005 |

The root of the sum of their squares is 0.027 W/(m K).

A finite mesh misses the longest sound waves, and relaxation times treat collisions that keep the crystal momentum as if they resisted the flow. Both tend to make the value too low, and leaving out four-phonon scattering and defects makes it too high.

## The polymorph's values

At 300 K the mean is 0.58 ± 0.03 W/(m K). That bar is the mean's alone, and covers the mesh and the range of the third-order constants, and the potential's difference from DFT. It doesn't cover the harmonic supercell's size, four-phonon scattering, the shift of frequencies with temperature or defects, which may matter more.

At 300 K F3 conducts 0.596, 0.565 and 0.562 W/(m K) along its conventional axes a, b and c. Half of its particle part comes from mean free paths under 0.32 nm, and grains of 30 nm would bring the mean down to 0.571 W/(m K).

In F3 the modes' widths at 300 K average 16% of their frequencies, counting none as over 100%, and modes wider than their frequency hold 1.5% of the heat capacity. The theory takes the widths to be small, so the value is far rougher than its bar. For these phonons DFT's structure of F3 was relaxed afresh in the learned potential, which changed it by 1.5% in volume and up to 0.55 Å in an atom's place. The phonons are those of the result, which can differ from the search's structure too. In F3 77% of the rms force at 300 K isn't harmonic, so its values at that temperature and above are rough. For Li in F3 46% of the rms force isn't harmonic at 100 K, so that element's motion is rough from there. No separate long-range electric term is added to the phonons, so the splitting of longitudinal from transverse optical modes is missing at Γ and rough near it. The values are for a perfect crystal, and assume that the phase survives at each temperature.




Further known sources of error: the mesh of k-points or wave vectors.